# Ideal strength: CaNi5Sn3, polymorph S1 (part 2 of 2)

Calculated with VASP (r²SCAN+rVV10).

CaNi5Sn3 is treated as an alloy, with no charges.

## Ideal strength of CaNi5Sn3, polymorph S1

Step 5:

```
point 1
DAV:  32    -0.295394045391E+03   -0.49709E-06   -0.39404E-06 13248   0.395E-02
   1 F= -.29539405E+03 E0= -.29539405E+03  d E =0.000000E+00
  in kB     -17.18217   -17.18217  -190.58672     0.00000     0.00000     0.00000
  largest force 17.2 meV/Å
point 2
DAV:  14    -0.295394244411E+03   -0.43779E-06   -0.62086E-07  8352   0.157E-02
   1 F= -.29539424E+03 E0= -.29539424E+03  d E =0.000000E+00
  in kB     -17.37445   -17.37445  -190.61990     0.00000     0.00000    -0.00000
  largest force 3.5 meV/Å
```

The last point's cell, positions and forces are:

```
  volume of cell :      316.97
      direct lattice vectors                 reciprocal lattice vectors
     0.000000000  0.000000000  4.858939000    -0.000000000 -0.000000000  0.205806247
     8.679030217 -0.000000000  0.000000000     0.115220246  0.066522440 -0.000000000
    -4.339515109  7.516260648  0.000000000     0.000000000  0.133044881 -0.000000000

 POSITION                                       TOTAL-FORCE (eV/Angst)
 -----------------------------------------------------------------------------------
      4.33952      2.50542      0.00000         0.000000      0.000000     -0.000000
      0.00000      5.01084      0.00000         0.000000     -0.000000     -0.000000
     -0.01050      2.44667      2.42947         0.000761      0.000707      0.000000
      2.22588      6.28383      2.42947        -0.000993      0.000306      0.000000
     -2.21539      6.30202      2.42947         0.000232     -0.001012      0.000000
      4.32902      5.06959      2.42947         0.000761     -0.000707     -0.000000
      2.12413      1.21425      2.42947         0.000232      0.001012     -0.000000
      6.56540      1.23243      2.42947        -0.000993     -0.000306      0.000000
      5.82770     -0.00000      0.00000         0.001436     -0.000000     -0.000000
      1.42567      2.46932      0.00000        -0.000718     -0.001244     -0.000000
     -2.91385      5.04694      0.00000        -0.000718      0.001244     -0.000000
      0.00000      0.00000      2.42947         0.000000     -0.000000     -0.000000
      3.38788      5.86797      0.00000        -0.001743     -0.003019     -0.000000
      1.90328     -0.00000      0.00000         0.003486     -0.000000      0.000000
     -0.95164      1.64829      0.00000        -0.001743      0.003019     -0.000000
      4.39331     -0.00000      2.42947         0.000020     -0.000000     -0.000000
     -2.19666      3.80472      2.42947        -0.000010      0.000017     -0.000000
      2.14286      3.71154      2.42947        -0.000010     -0.000017      0.000000
 -----------------------------------------------------------------------------------
    total drift:                               -0.000002     -0.000003      0.000000
```

Step 6:

```
point 1
DAV:  34    -0.294338865404E+03    0.51932E-06   -0.28700E-06 12816   0.407E-02
   1 F= -.29433887E+03 E0= -.29433887E+03  d E =0.000000E+00
  in kB     -17.21859   -17.21859  -199.17030    -0.00000     0.00000     0.00000
  largest force 11.8 meV/Å
point 2
DAV:  10    -0.294338840645E+03   -0.41000E-06   -0.48929E-06 15152   0.601E-02
   1 F= -.29433884E+03 E0= -.29433884E+03  d E =0.000000E+00
  in kB     -17.72141   -17.72141  -199.72119    -0.00000     0.00000     0.00000
  largest force 2.8 meV/Å
point 3
DAV:  13    -0.294339090869E+03   -0.17027E-06   -0.55117E-07  7800   0.190E-02
   1 F= -.29433909E+03 E0= -.29433909E+03  d E =0.000000E+00
  in kB     -17.12680   -17.12680  -199.60793    -0.00000     0.00000    -0.00000
  largest force 6.1 meV/Å
```

The last point's cell, positions and forces are:

```
  volume of cell :      322.59
      direct lattice vectors                 reciprocal lattice vectors
     0.000000000  0.000000000  5.004707200     0.000000000 -0.000000000  0.199811889
     8.627186230  0.000000029  0.000000000     0.115912648  0.066922199 -0.000000000
    -4.313593140  7.471362424  0.000000000    -0.000000000  0.133844397  0.000000000

 POSITION                                       TOTAL-FORCE (eV/Angst)
 -----------------------------------------------------------------------------------
      4.31359      2.49045      0.00000         0.000000     -0.000000      0.000000
     -0.00000      4.98091      0.00000         0.000000     -0.000000      0.000000
     -0.00947      2.42265      2.50235         0.002581      0.005483     -0.000000
      2.22025      6.25184      2.50235        -0.006039     -0.000507      0.000000
     -2.21079      6.26824      2.50235         0.003458     -0.004977      0.000000
      4.30413      5.04872      2.50235         0.002581     -0.005483      0.000000
      2.10281      1.20312      2.50235         0.003458      0.004977     -0.000000
      6.53385      1.21952      2.50235        -0.006039      0.000507     -0.000000
      5.78705      0.00000      0.00000         0.004257      0.000000     -0.000000
      1.42007      2.45963      0.00000        -0.002128     -0.003686     -0.000000
     -2.89353      5.01174      0.00000        -0.002128      0.003686      0.000000
      0.00000      0.00000      2.50235         0.000000     -0.000000      0.000000
      3.35616      5.81304      0.00000        -0.001705     -0.002953      0.000000
      1.91487      0.00000      0.00000         0.003410      0.000000     -0.000000
     -0.95743      1.65833      0.00000        -0.001705      0.002953     -0.000000
      4.36311      0.00000      2.50235         0.004640      0.000000     -0.000000
     -2.18155      3.77856      2.50235        -0.002320      0.004018      0.000000
      2.13204      3.69280      2.50235        -0.002320     -0.004018      0.000000
 -----------------------------------------------------------------------------------
    total drift:                               -0.000003     -0.000003      0.000000
```

Step 7:

```
point 1
DAV:  31    -0.293238186461E+03   -0.62610E-06   -0.10074E-06  9400   0.248E-02
   1 F= -.29323819E+03 E0= -.29323819E+03  d E =0.000000E+00
  in kB     -18.41394   -18.41394  -201.33754    -0.00000    -0.00000    -0.00000
  largest force 35.0 meV/Å
point 2
DAV:  14    -0.293239084842E+03    0.37257E-06   -0.76485E-07  8720   0.207E-02
   1 F= -.29323908E+03 E0= -.29323908E+03  d E =0.000000E+00
  in kB     -16.06285   -16.06285  -199.34469    -0.00000    -0.00000     0.00000
  largest force 4.3 meV/Å
point 3
DAV:  13    -0.293239117893E+03   -0.80511E-06   -0.44440E-07  7768   0.161E-02
   1 F= -.29323912E+03 E0= -.29323912E+03  d E =0.000000E+00
  in kB     -16.88330   -16.88330  -199.59318    -0.00000    -0.00000    -0.00000
  largest force 7.0 meV/Å
```

The last point's cell, positions and forces are:

```
  volume of cell :      328.41
      direct lattice vectors                 reciprocal lattice vectors
     0.000000000  0.000000000  5.154848400     0.000000000 -0.000000000  0.193992126
     8.577028380  0.000000029  0.000000000     0.116590497  0.067313555 -0.000000000
    -4.288514215  7.427924451  0.000000000    -0.000000000  0.134627109  0.000000000

 POSITION                                       TOTAL-FORCE (eV/Angst)
 -----------------------------------------------------------------------------------
      4.28851      2.47597      0.00000        -0.000000      0.000000      0.000000
     -0.00000      4.95195      0.00000        -0.000000      0.000000     -0.000000
     -0.00719      2.40171      2.57742         0.006032     -0.003520     -0.000000
      2.21217      6.22084      2.57742         0.000033      0.006984     -0.000000
     -2.20498      6.23330      2.57742        -0.006065     -0.003464      0.000000
      4.28132      5.02621      2.57742         0.006032      0.003520      0.000000
      2.08354      1.19463      2.57742        -0.006065      0.003464     -0.000000
      6.50068      1.20708      2.57742         0.000033     -0.006984     -0.000000
      5.74973      0.00000      0.00000        -0.000979     -0.000000      0.000000
      1.41365      2.44851      0.00000         0.000490      0.000848     -0.000000
     -2.87487      4.97941      0.00000         0.000490     -0.000848     -0.000000
      0.00000      0.00000      2.57742        -0.000000      0.000000     -0.000000
      3.31755      5.74616      0.00000        -0.000994     -0.001722      0.000000
      1.94193      0.00000      0.00000         0.001989      0.000000     -0.000000
     -0.97096      1.68176      0.00000        -0.000994      0.001722      0.000000
      4.33227      0.00000      2.57742         0.000824      0.000000     -0.000000
     -2.16614      3.75186      2.57742        -0.000412      0.000713     -0.000000
      2.12238      3.67607      2.57742        -0.000412     -0.000713      0.000000
 -----------------------------------------------------------------------------------
    total drift:                                0.000001      0.000001      0.000000
```

Step 8:

```
point 1
DAV:  34    -0.292120711156E+03   -0.80989E-07   -0.58763E-07  8424   0.185E-02
   1 F= -.29212071E+03 E0= -.29212071E+03  d E =0.000000E+00
  in kB     -30.70093   -30.70093  -196.93555     0.00000    -0.00000    -0.00000
  largest force 115.2 meV/Å
point 2
DAV:  16    -0.292155817855E+03   -0.41383E-06   -0.80028E-06 15064   0.459E-02
   1 F= -.29215582E+03 E0= -.29215582E+03  d E =0.000000E+00
  in kB     -16.53707   -16.53707  -190.72794     0.00000    -0.00000    -0.00000
  largest force 41.4 meV/Å
point 3
DAV:  16    -0.292157342729E+03    0.80756E-07   -0.19803E-06  8592   0.223E-02
   1 F= -.29215734E+03 E0= -.29215734E+03  d E =0.000000E+00
  in kB     -13.93780   -13.93780  -187.80101     0.00000    -0.00000    -0.00000
  largest force 8.1 meV/Å
point 4
DAV:  15    -0.292157161323E+03    0.31282E-06   -0.56008E-07  8312   0.193E-02
   1 F= -.29215716E+03 E0= -.29215716E+03  d E =0.000000E+00
  in kB     -18.09773   -18.09773  -189.99950     0.00000     0.00000    -0.00000
  largest force 5.9 meV/Å
point 5
DAV:  15    -0.292157081319E+03    0.20975E-06   -0.55195E-07  7728   0.193E-02
   1 F= -.29215708E+03 E0= -.29215708E+03  d E =0.000000E+00
  in kB     -17.61461   -17.61461  -190.29059     0.00000     0.00000    -0.00000
  largest force 4.8 meV/Å
point 6
DAV:  13    -0.292157234232E+03   -0.51521E-07   -0.61186E-07  8104   0.198E-02
   1 F= -.29215723E+03 E0= -.29215723E+03  d E =0.000000E+00
  in kB     -16.43192   -16.43192  -190.28028     0.00000     0.00000    -0.00000
  largest force 5.4 meV/Å
```

The last point's cell, positions and forces are:

```
  volume of cell :      333.64
      direct lattice vectors                 reciprocal lattice vectors
     0.000000000  0.000000000  5.309493900    -0.000000000 -0.000000000  0.188341868
     8.518211873 -0.000000000  0.000000000     0.117395530  0.067778341 -0.000000000
    -4.259105936  7.376987877  0.000000000     0.000000000  0.135556682 -0.000000000

 POSITION                                       TOTAL-FORCE (eV/Angst)
 -----------------------------------------------------------------------------------
      4.25911      2.45900      0.00000        -0.000000      0.000000     -0.000000
      0.00000      4.91799      0.00000        -0.000000     -0.000000     -0.000000
     -0.00189      2.37678      2.65475         0.000231     -0.003465      0.000000
      2.20170      6.18696      2.65475         0.002885      0.001932      0.000000
     -2.19981      6.19023      2.65475        -0.003116      0.001532      0.000000
      4.25722      5.00021      2.65475         0.000231      0.003465     -0.000000
      2.05930      1.18675      2.65475        -0.003116     -0.001532     -0.000000
      6.46080      1.19003      2.65475         0.002885     -0.001932      0.000000
      5.70293     -0.00000      0.00000        -0.003354      0.000000     -0.000000
      1.40764      2.43811      0.00000         0.001677      0.002905     -0.000000
     -2.85147      4.93888      0.00000         0.001677     -0.002905     -0.000000
      0.00000      0.00000      2.65475        -0.000000     -0.000000      0.000000
      3.26049      5.64734      0.00000         0.000376      0.000652     -0.000000
      1.99722     -0.00000      0.00000        -0.000753      0.000000     -0.000000
     -0.99861      1.72965      0.00000         0.000376     -0.000652     -0.000000
      4.29355     -0.00000      2.65475        -0.005412      0.000000     -0.000000
     -2.14677      3.71832      2.65475         0.002706     -0.004687     -0.000000
      2.11233      3.65867      2.65475         0.002706      0.004687     -0.000000
 -----------------------------------------------------------------------------------
    total drift:                                0.000001      0.000001      0.000000
```

The table follows the longest of each kind of bond that the unstrained crystal has, which are the contacts within 1.2 times an atom's nearest distance and under 1 Å longer than the sum of the covalent radii. Together, the steps are:

| strain (%) | stress (GPa) | energy (meV/atom) | volume (Å³/atom) | space group | longest Ca–Ni (Å) | longest Ca–Sn (Å) | longest Ni–Ni (Å) | longest Ni–Sn (Å) |
| --- | --- | --- | --- | --- | --- | --- | --- | --- |
| 0.00 | -0.045 | 0.00 | 16.238 | P-62m | 3.311 | 3.332 | 2.674 | 2.804 |
| 3.00 | 4.554 | 6.81 | 16.456 | P-62m | 3.355 | 3.356 | 2.602 | 2.857 |
| 6.09 | 8.668 | 26.93 | 16.716 | P-62m | 3.400 | 3.385 | 2.650 | 2.913 |
| 9.27 | 12.526 | 59.94 | 17.002 | P-62m | 3.444 | 3.417 | 2.706 | 2.968 |
| 12.55 | 15.250 | 104.18 | 17.296 | P-62m | 3.488 | 3.452 | 2.764 | 3.027 |
| 15.93 | 17.333 | 156.89 | 17.609 | P-62m | 3.532 | 3.490 | 2.822 | 3.086 |
| 19.41 | 18.262 | 215.51 | 17.922 | P-62m | 3.579 | 3.531 | 2.882 | 3.151 |
| 22.99 | 18.291 | 276.62 | 18.245 | P-62m | 3.626 | 3.574 | 2.943 | 3.227 |
| 26.68 | 17.386 | 336.72 | 18.536 | P-62m | 3.675 | 3.619 | 3.006 | 3.322 |

In the relaxed steps the other five stresses stay within 0.045 GPa of the unstrained cell's. The first step's rise in stress over its strain is 153.3 GPa, where the elastic tensor, calculated separately, gives 155.2 for a very small one. The work of a step is the mean of stress times volume at its two ends, times its logarithmic strain, summed over the components. Up to step 7 that comes to 275.7 meV per atom, against a rise in energy of 276.6.

The highest stress is 18.29 GPa, at step 7, so the peak lies at a strain between 19.4 and 26.7%. If the curve bends downwards, no step rises by more than the one before it, so the peak is at most 2 × 18.262 − 17.333 = 19.19 GPa. The strength is then 18.29 to 19.19 GPa. At step 8 the bond that has stretched most in proportion, which need not be the longest, is Ni–Sn, from 2.80 Å at rest to 3.32.

### The shear on (1 0 0) along [0 0 1]

In Cartesian axes the plane's normal is (0.87, -0.50, 0.00), and the side that it faces slides along (0.00, 0.00, 1.00). Each step adds a strain of 4% to the last cell. At step 7 the stress fell when the relaxation started from the guess, so that run is set aside, and from that step on the listings are of runs without one.

Step 1:

```
point 1
DAV:  37    -0.298146084168E+03    0.12911E-06   -0.12753E-06 24384   0.325E-02
   1 F= -.29814608E+03 E0= -.29814608E+03  d E =0.000000E+00
  in kB     -18.92327   -19.01845   -18.81615    -0.08243     9.68277   -16.77098
  largest force 28.2 meV/Å
point 2
DAV:  16    -0.298146228524E+03   -0.25690E-06   -0.30639E-06 26648   0.250E-02
   1 F= -.29814623E+03 E0= -.29814623E+03  d E =0.000000E+00
  in kB     -19.02547   -19.02282   -18.32383     0.00229     9.69451   -16.79135
  largest force 15.6 meV/Å
point 3
DAV:  12    -0.298146188797E+03    0.47999E-06   -0.15600E-06 23024   0.656E-02
   1 F= -.29814619E+03 E0= -.29814619E+03  d E =0.000000E+00
  in kB     -18.33521   -18.35488   -17.65495    -0.01703     9.66755   -16.74464
  largest force 10.8 meV/Å
point 4
DAV:  43    -0.298146183550E+03    0.26086E-06   -0.46316E-06 26664   0.171E-02
   1 F= -.29814618E+03 E0= -.29814618E+03  d E =0.000000E+00
  in kB     -18.64500   -18.63050   -17.92860     0.01256     9.67007   -16.74901
  largest force 6.2 meV/Å
```

The last point's cell, positions and forces are:

```
  volume of cell :      292.38
      direct lattice vectors                 reciprocal lattice vectors
    -0.000000000  0.000000000  4.193836800    -0.008266453  0.004772639  0.238445139
     8.971930904  0.000509003  0.311030100     0.111455077  0.064340191  0.000000000
    -4.485524800  7.770174495 -0.311030100    -0.000007301  0.128693024 -0.000000000

 POSITION                                       TOTAL-FORCE (eV/Angst)
 -----------------------------------------------------------------------------------
      4.48751      2.59047      0.10378         0.000642     -0.000113      0.000210
     -0.00035      5.18153      4.09006        -0.000418      0.000500     -0.000210
      0.03066      2.61783      2.05115         0.000298      0.000491     -0.006123
      2.20208      6.48774      2.06972        -0.001473      0.000340      0.001592
     -2.23527      6.43417      1.85800         0.000703     -0.000621      0.003075
      4.51751      5.15092      2.12411         0.001031     -0.001106     -0.001592
      2.25178      1.33547      2.14269         0.000277      0.000504      0.006123
      6.68979      1.28128      2.33583        -0.000890      0.000299     -0.003075
      6.03879      0.00225      0.21928         0.000362      0.000210     -0.005752
      1.46902      2.54442     -0.00000         0.000322      0.000558      0.000000
     -3.01745      5.23087      3.97456         0.000001      0.000419      0.005752
      4.48456      7.76749      2.09692        -0.001176     -0.002037      0.000000
      3.55518      6.15775     -0.00000        -0.001797     -0.003113      0.000000
      1.86173      0.00154      4.25358         0.003236     -0.000093      0.001461
     -0.92953      1.61308     -0.05974        -0.001699      0.002755     -0.001461
      0.00236      7.76935      1.95864         0.000701      0.000205     -0.000425
      6.72727      3.88672      2.23520        -0.000173      0.000709      0.000425
      2.24201      3.88328      2.09692         0.000054      0.000093      0.000000
 -----------------------------------------------------------------------------------
    total drift:                                0.000545      0.000944      0.000000
```

Step 2:

```
point 1
DAV:  41    -0.297935425712E+03   -0.11695E-06   -0.49432E-07 21984   0.230E-02
   1 F= -.29793543E+03 E0= -.29793543E+03  d E =0.000000E+00
  in kB     -17.44723   -17.42943   -17.41493     0.01542    18.99457   -32.89947
  largest force 28.6 meV/Å
point 2
DAV:  38    -0.297935421662E+03    0.16510E-06   -0.61563E-06 32600   0.913E-02
   1 F= -.29793542E+03 E0= -.29793542E+03  d E =0.000000E+00
  in kB     -17.84955   -17.83246   -17.93084     0.01481    18.99467   -32.89963
  largest force 28.0 meV/Å
point 3
DAV:  18    -0.297936084607E+03   -0.48694E-06   -0.99162E-07 21240   0.244E-02
   1 F= -.29793608E+03 E0= -.29793608E+03  d E =0.000000E+00
  in kB     -18.74415   -18.76388   -17.93283    -0.01709    19.06918   -33.02871
  largest force 6.7 meV/Å
```

The last point's cell, positions and forces are:

```
  volume of cell :      293.14
      direct lattice vectors                 reciprocal lattice vectors
    -0.000000000  0.000000000  4.205831462    -0.016537035  0.009547661  0.237765115
     8.968471072  0.004477254  0.623595146     0.111469634  0.064282850  0.000000000
    -4.480358275  7.769162320 -0.623595146    -0.000064238  0.128676960 -0.000000000

 POSITION                                       TOTAL-FORCE (eV/Angst)
 -----------------------------------------------------------------------------------
      4.49220      2.59258      0.20926         0.000107     -0.000083     -0.000615
     -0.00086      5.18665      3.99657        -0.000125      0.000051      0.000615
      0.02706      2.61563      2.00442        -0.003102      0.001399      0.001985
      2.20108      6.48339      2.04529        -0.000355     -0.001023      0.003188
     -2.23379      6.43678      1.63396        -0.002153     -0.000688     -0.001008
      4.51423      5.14789      2.16054        -0.000708     -0.000818     -0.003188
      2.25168      1.33125      2.20141         0.002763     -0.001987     -0.001985
      6.69131      1.28387      2.57188         0.000481     -0.002209      0.001008
      6.04315      0.01138      0.43343         0.000720      0.001482     -0.002435
      1.47356      2.55228      0.00000         0.001806      0.003128      0.000000
     -3.01172      5.23921      3.77241         0.000923      0.001365      0.002435
      4.48001      7.75960      2.10292        -0.000560     -0.000969     -0.000000
      3.55618      6.15948      0.00000         0.003348      0.005798      0.000000
      1.86149      0.00676      4.33322        -0.004516     -0.000695      0.001934
     -0.92489      1.61548     -0.12739         0.001656     -0.004258     -0.001934
      0.00876      7.76801      1.82235        -0.001000     -0.000240      0.000096
      6.72291      3.89159      2.38348         0.000292     -0.000986     -0.000096
      2.24065      3.88092      2.10292         0.000423      0.000732      0.000000
 -----------------------------------------------------------------------------------
    total drift:                                0.005875      0.010176      0.000000
```

Step 3:

```
point 1
DAV:  27    -0.297593532312E+03    0.45924E-06   -0.73141E-07 22904   0.308E-02
   1 F= -.29759353E+03 E0= -.29759353E+03  d E =0.000000E+00
  in kB     -17.75809   -17.93157   -18.03413    -0.15024    27.50227   -47.63521
  largest force 26.8 meV/Å
point 2
DAV:  15    -0.297593755136E+03    0.30313E-06   -0.94339E-07 22896   0.438E-02
   1 F= -.29759376E+03 E0= -.29759376E+03  d E =0.000000E+00
  in kB     -18.75888   -18.76195   -17.82358    -0.00266    27.52647   -47.67712
  largest force 9.4 meV/Å
```

The last point's cell, positions and forces are:

```
  volume of cell :      294.24
      direct lattice vectors                 reciprocal lattice vectors
     0.000000000 -0.000000000  4.222942482    -0.024792874  0.014314172  0.236801710
     8.964266945  0.009356575  0.937983150     0.111486996  0.064211991  0.000000000
    -4.474030702  7.767961037 -0.937983150    -0.000134287  0.128656566  0.000000000

 POSITION                                       TOTAL-FORCE (eV/Angst)
 -----------------------------------------------------------------------------------
      4.49982      2.59327      0.31681        -0.000739      0.003432     -0.001598
     -0.00407      5.19359      3.90613         0.003342      0.001077      0.001598
      0.02063      2.61603      1.96214        -0.002271     -0.007655      0.001131
      2.19838      6.47408      2.02473         0.002079      0.000733     -0.000217
     -2.23347      6.43971      1.40591        -0.009319      0.000922      0.001018
      4.50752      5.14089      2.19821        -0.000405      0.002167      0.000217
      2.25523      1.32588      2.26080        -0.005494     -0.005794     -0.001131
      6.69368      1.28561      2.81703         0.005458     -0.007609     -0.001018
      6.05125      0.02269      0.65150        -0.000277      0.004388      0.001992
      1.47971      2.56294     -0.00000         0.000466      0.000807     -0.000000
     -3.00598      5.25189      3.57145         0.003938      0.001954     -0.001992
      4.47547      7.75175      2.11147        -0.000102     -0.000177     -0.000000
      3.56005      6.16619     -0.00000         0.001250      0.002166     -0.000000
      1.86027      0.01496      4.41469         0.000919      0.002638      0.000383
     -0.91718      1.61852     -0.19175         0.001825      0.002115     -0.000383
      0.01729      7.76413      1.68776        -0.000394     -0.002121      0.003147
      6.71529      3.89704      2.53519        -0.001639     -0.001402     -0.003147
      2.23822      3.87671      2.11147         0.001362      0.002359     -0.000000
 -----------------------------------------------------------------------------------
    total drift:                                0.000494      0.000856     -0.000001
```

Step 4:

```
point 1
DAV:  32    -0.297131491589E+03    0.78665E-06   -0.70484E-07 22752   0.250E-02
   1 F= -.29713149E+03 E0= -.29713149E+03  d E =0.000000E+00
  in kB     -17.56506   -17.78872   -17.46187    -0.19370    34.87442   -60.40414
  largest force 31.0 meV/Å
point 2
DAV:  16    -0.297132396449E+03   -0.85556E-06   -0.12829E-06 22680   0.430E-02
   1 F= -.29713240E+03 E0= -.29713240E+03  d E =0.000000E+00
  in kB     -18.64073   -18.60219   -17.82518     0.03338    34.87429   -60.40393
  largest force 10.9 meV/Å
point 3
DAV:  14    -0.297132364452E+03    0.13208E-06   -0.94907E-07 20544   0.380E-02
   1 F= -.29713236E+03 E0= -.29713236E+03  d E =0.000000E+00
  in kB     -18.96840   -18.92293   -18.27665     0.03938    34.80649   -60.28649
  largest force 15.0 meV/Å
point 4
DAV:  12    -0.297132394069E+03    0.89908E-06   -0.13950E-06 22688   0.661E-02
   1 F= -.29713239E+03 E0= -.29713239E+03  d E =0.000000E+00
  in kB     -18.58936   -18.58316   -17.88360     0.00537    34.78022   -60.24100
  largest force 5.7 meV/Å
```

The last point's cell, positions and forces are:

```
  volume of cell :      295.86
      direct lattice vectors                 reciprocal lattice vectors
     0.000000000 -0.000000000  4.251735842    -0.033051009  0.019082008  0.235198055
     8.953893134  0.017249509  1.256838833     0.111559731  0.064122808  0.000000000
    -4.462008334  7.762923511 -1.256838833    -0.000247890  0.128674965  0.000000000

 POSITION                                       TOTAL-FORCE (eV/Angst)
 -----------------------------------------------------------------------------------
      4.51062      2.59184      0.42946        -0.001389      0.001142     -0.000683
     -0.01071      5.20224      3.82227         0.001684     -0.000632      0.000683
      0.01001      2.61466      1.91477        -0.001207      0.001326     -0.000263
      2.19502      6.45806      2.00571        -0.001007     -0.000528      0.000623
     -2.23491      6.44341      1.19316         0.001872      0.000951     -0.000906
      4.49533      5.12997      2.24603         0.000047     -0.001136     -0.000623
      2.25936      1.31600      2.33696         0.001752     -0.000382      0.000263
      6.69761      1.28622      3.05858        -0.000113      0.002097      0.000906
      6.06411      0.04066      0.86682         0.001986     -0.000927      0.001041
      1.48794      2.57719     -0.00000         0.000008      0.000014     -0.000000
     -2.99685      5.27200      3.38491        -0.001796      0.001256     -0.001041
      4.46301      7.73016      2.12587        -0.001226     -0.002124     -0.000000
      3.56408      6.17317     -0.00000        -0.001861     -0.003224     -0.000000
      1.86153      0.02954      0.26746         0.002959     -0.001052     -0.004767
     -0.90519      1.62691      3.98428        -0.002390      0.002037      0.004767
      0.03291      7.75547      1.55285        -0.002562      0.001498      0.000257
      6.69998      3.90623      2.69889         0.002579     -0.001470     -0.000257
      2.23310      3.86785      2.12587         0.000666      0.001154     -0.000000
 -----------------------------------------------------------------------------------
    total drift:                               -0.002923     -0.005061     -0.000001
```

Step 5:

```
point 1
DAV:  24    -0.296570546757E+03    0.73395E-06   -0.30206E-06 29904   0.460E-02
   1 F= -.29657055E+03 E0= -.29657055E+03  d E =0.000000E+00
  in kB     -18.02604   -18.46803   -18.48934    -0.38278    40.34633   -69.88186
  largest force 35.1 meV/Å
point 2
DAV:  16    -0.296571718569E+03    0.34051E-06   -0.11092E-06 23208   0.372E-02
   1 F= -.29657172E+03 E0= -.29657172E+03  d E =0.000000E+00
  in kB     -17.85337   -17.80306   -16.84995     0.04356    40.48326   -70.11904
  largest force 10.3 meV/Å
point 3
DAV:  18    -0.296572029435E+03   -0.52474E-06   -0.53683E-07 20408   0.203E-02
   1 F= -.29657203E+03 E0= -.29657203E+03  d E =0.000000E+00
  in kB     -18.79538   -18.77306   -18.01911     0.01933    40.23526   -69.68949
  largest force 6.3 meV/Å
```

The last point's cell, positions and forces are:

```
  volume of cell :      297.91
      direct lattice vectors                 reciprocal lattice vectors
     0.000000000 -0.000000000  4.290709775    -0.041285866  0.023836405  0.233061673
     8.939489699  0.025080686  1.581026758     0.111683472  0.064063377 -0.000000000
    -4.448024596  7.754365372 -1.581026758    -0.000361229  0.128752412  0.000000000

 POSITION                                       TOTAL-FORCE (eV/Angst)
 -----------------------------------------------------------------------------------
      4.52768      2.57849      0.55770        -0.002250     -0.000582     -0.000290
     -0.03080      5.21034      3.73301         0.000621     -0.002239      0.000290
     -0.00583      2.61209      1.86064        -0.002335      0.005143      0.002718
      2.19130      6.43353      1.99027        -0.001343     -0.000613     -0.002404
     -2.24036      6.44602      0.98880         0.001351     -0.001076     -0.003369
      4.47595      5.11449      2.30044         0.000141     -0.001469      0.002404
      2.26505      1.30099      2.43007         0.005621      0.000550     -0.002718
      6.70259      1.28280      3.30191        -0.001607      0.000632      0.003369
      6.08274      0.05808      1.08211         0.001235     -0.000093      0.002449
      1.50139      2.60048      0.00000        -0.001304     -0.002259     -0.000000
     -2.99107      5.29685      3.20860        -0.000699      0.001023     -0.002449
      4.44644      7.70147      2.14535         0.001003      0.001737      0.000000
      3.56775      6.17953      0.00000        -0.000351     -0.000608     -0.000000
      1.86505      0.05081      0.35155         0.000450      0.000183      0.000504
     -0.88852      1.64059      3.93916        -0.000066      0.000481     -0.000504
      0.05312      7.73919      1.41469        -0.000035     -0.000450     -0.000711
      6.67578      3.91560      2.87602        -0.000372     -0.000256      0.000711
      2.22492      3.85367      2.14535        -0.000060     -0.000105     -0.000000
 -----------------------------------------------------------------------------------
    total drift:                                0.008968      0.015533     -0.000000
```

Step 6:

```
point 1
DAV:  26    -0.295943491466E+03   -0.17591E-06   -0.69278E-07 23040   0.215E-02
   1 F= -.29594349E+03 E0= -.29594349E+03  d E =0.000000E+00
  in kB     -17.19688   -18.02606   -17.81259    -0.71809    43.06453   -74.59009
  largest force 48.1 meV/Å
point 2
DAV:  17    -0.295945235343E+03   -0.11045E-06   -0.30219E-06 30056   0.450E-02
   1 F= -.29594524E+03 E0= -.29594524E+03  d E =0.000000E+00
  in kB     -18.39798   -18.23497   -17.55673     0.14117    43.31623   -75.02603
  largest force 19.2 meV/Å
point 3
DAV:  16    -0.295945769854E+03    0.78526E-06   -0.24408E-06 25616   0.356E-02
   1 F= -.29594577E+03 E0= -.29594577E+03  d E =0.000000E+00
  in kB     -18.76057   -18.68916   -18.01000     0.06184    42.93961   -74.37373
  largest force 16.8 meV/Å
point 4
DAV:  18    -0.295945885109E+03   -0.17873E-06   -0.82204E-07 20312   0.243E-02
   1 F= -.29594589E+03 E0= -.29594589E+03  d E =0.000000E+00
  in kB     -18.25414   -18.28362   -17.70282    -0.02553    43.10071   -74.65274
  largest force 5.4 meV/Å
```

The last point's cell, positions and forces are:

```
  volume of cell :      300.41
      direct lattice vectors                 reciprocal lattice vectors
     0.000000000 -0.000000000  4.345769694    -0.049508478  0.028583732  0.230108835
     8.916247814  0.031384983  1.914453930     0.111929177  0.064098094 -0.000000000
    -4.430943996  7.737389443 -1.914453930    -0.000454016  0.128982558  0.000000000

 POSITION                                       TOTAL-FORCE (eV/Angst)
 -----------------------------------------------------------------------------------
      4.55413      2.54629      0.71301        -0.000382     -0.000918     -0.000313
     -0.07192      5.21714      3.63276        -0.000604     -0.000790      0.000313
     -0.02814      2.60736      1.79381         0.000905      0.001649      0.004607
      2.18335      6.39632      1.98101        -0.000220      0.000133      0.000104
     -2.25738      6.44430      0.79569        -0.000906     -0.001498     -0.003573
      4.44770      5.08900      2.36476         0.000225     -0.000124     -0.000104
      2.27211      1.27931      2.55196         0.000975      0.001608     -0.004607
      6.70962      1.26720      3.55008        -0.000844     -0.001533      0.003573
      6.10701      0.07633      5.64904         0.002352     -0.002008      0.003741
      1.51818      2.62956     -0.00000        -0.001541     -0.002669     -0.000000
     -2.98740      5.32699     -1.30327        -0.002915      0.001033     -0.003741
      4.41896      7.65387      2.17288         0.000353      0.000611     -0.000000
      3.56920      6.18204     -0.00000         0.002193      0.003798     -0.000000
      1.87110      0.08323      0.45057         0.000789     -0.001322      0.005180
     -0.86347      1.66204      3.89520        -0.001539      0.000022     -0.005180
      0.07569      7.70801      1.27562         0.001439      0.000075     -0.001559
      6.63749      3.91955      3.07015        -0.000654      0.001283      0.001559
      2.21149      3.83042      2.17288         0.000375      0.000650     -0.000000
 -----------------------------------------------------------------------------------
    total drift:                               -0.001784     -0.003092      0.000000
```

Step 7:

```
point 1
DAV:  34    -0.295219854386E+03   -0.35582E-05   -0.44593E-06 22504   0.483E-02
   1 F= -.29521985E+03 E0= -.29521985E+03  d E =0.000000E+00
  in kB     -11.57875   -13.58089     1.90798    -1.73390    53.81578   -93.21202
  largest force 207.0 meV/Å
point 2
DAV:  90    -0.295219815547E+03   -0.55795E-06   -0.19369E-06 29656   0.372E-02
   1 F= -.29521982E+03 E0= -.29521982E+03  d E =0.000000E+00
  in kB      -6.28070    -8.28401     7.29508    -1.73492    53.82981   -93.23632
  largest force 218.9 meV/Å
point 3
DAV:  34    -0.295219854387E+03   -0.35554E-05   -0.44593E-06 22504   0.483E-02
   1 F= -.29521985E+03 E0= -.29521985E+03  d E =0.000000E+00
  in kB     -11.57875   -13.58089     1.90799    -1.73391    53.81578   -93.21202
  largest force 207.0 meV/Å
point 4
DAV:  20    -0.295292781561E+03   -0.35725E-08   -0.65876E-06 38720   0.523E-02
   1 F= -.29529278E+03 E0= -.29529278E+03  d E =0.000000E+00
  in kB     -17.87177   -18.91579   -14.83231    -0.90414    43.05500   -74.57387
  largest force 63.7 meV/Å
point 5
DAV:  19    -0.295296317124E+03   -0.22906E-06   -0.16321E-06 24976   0.319E-02
   1 F= -.29529632E+03 E0= -.29529632E+03  d E =0.000000E+00
  in kB     -18.59200   -18.39751   -18.31619     0.16843    41.46510   -71.82002
  largest force 31.7 meV/Å
point 6
DAV:  21    -0.295298254175E+03    0.53704E-07   -0.10155E-06 22136   0.271E-02
   1 F= -.29529825E+03 E0= -.29529825E+03  d E =0.000000E+00
  in kB     -18.75217   -18.45988   -18.30485     0.25313    41.10322   -71.19335
  largest force 12.7 meV/Å
point 7
DAV:  19    -0.295298253622E+03   -0.20816E-06   -0.30804E-06 33465   0.298E-02
   1 F= -.29529825E+03 E0= -.29529825E+03  d E =0.000000E+00
  in kB     -18.34450   -18.04261   -17.87870     0.26145    41.10416   -71.19498
  largest force 12.5 meV/Å
point 8
DAV:  27    -0.295298261038E+03   -0.82113E-06   -0.17651E-05 33360   0.142E-01
   1 F= -.29529826E+03 E0= -.29529826E+03  d E =0.000000E+00
  in kB     -18.86255   -18.92491   -18.36231    -0.05401    41.24023   -71.43064
  largest force 14.8 meV/Å
point 9
DAV:  16    -0.295297039306E+03    0.26362E-06   -0.78923E-06 36630   0.397E-02
   1 F= -.29529704E+03 E0= -.29529704E+03  d E =0.000000E+00
  in kB     -17.34960   -17.91876   -16.69226    -0.49291    41.79588   -72.39301
  largest force 39.8 meV/Å
point 10
DAV:  16    -0.295298046074E+03   -0.82285E-06   -0.25276E-06 29040   0.292E-02
   1 F= -.29529805E+03 E0= -.29529805E+03  d E =0.000000E+00
  in kB     -17.93806   -18.05123   -17.31470    -0.09801    41.39067   -71.69120
  largest force 11.9 meV/Å
point 11
DAV:  15    -0.295298152831E+03    0.49709E-07   -0.97200E-07 23100   0.327E-02
   1 F= -.29529815E+03 E0= -.29529815E+03  d E =0.000000E+00
  in kB     -17.86882   -17.88383   -17.24995    -0.01300    41.40679   -71.71913
  largest force 18.6 meV/Å
point 12
DAV:  17    -0.295298238360E+03    0.74191E-06   -0.39080E-07 23130   0.237E-02
   1 F= -.29529824E+03 E0= -.29529824E+03  d E =0.000000E+00
  in kB     -18.04298   -17.93076   -17.41197     0.09719    41.31365   -71.55781
  largest force 5.8 meV/Å
```

The last point's cell, positions and forces are:

```
  volume of cell :      303.37
      direct lattice vectors                 reciprocal lattice vectors
     0.000000000 -0.000000000  4.434798059    -0.057848572  0.033398887  0.225489411
     8.864560401  0.040139463  2.268228671     0.112517667  0.064284564 -0.000000000
    -4.397518730  7.697004047 -2.268228671    -0.000586774  0.129585439  0.000000000

 POSITION                                       TOTAL-FORCE (eV/Angst)
 -----------------------------------------------------------------------------------
      4.58559      2.48743      0.90660        -0.000392     -0.000076     -0.000490
     -0.13862      5.21495      3.52820         0.000131     -0.000378      0.000490
     -0.06124      2.59185      1.70529         0.000239      0.003501     -0.003553
      2.17017      6.33148      1.97509         0.002591     -0.005181      0.000374
     -2.28261      6.42689      0.63849         0.000233     -0.002121     -0.001779
      4.39814      5.04517      2.45971        -0.005782     -0.000346     -0.000374
      2.27523      1.24289      2.72951         0.002912      0.001957      0.003553
      6.70715      1.23665      3.79631        -0.001954     -0.000859      0.001779
      6.12776      0.09662      5.95239        -0.002013     -0.000782      0.000862
      1.54380      2.67394      0.00000        -0.000349     -0.000604     -0.000000
     -2.98020      5.35510     -1.51759         0.000329     -0.002135     -0.000862
      4.37192      7.57239      2.21740         0.000511      0.000885     -0.000000
      3.56673      6.17776      0.00000         0.001360      0.002355     -0.000000
      1.87694      0.13726      0.58367         0.000859      0.001984     -0.002161
     -0.81960      1.69410      3.85113         0.001289      0.001736      0.002161
      0.10664      7.64754      1.12458         0.000194     -0.000772      0.002103
      6.56965      3.91612      3.31022        -0.000766     -0.000218     -0.002103
      2.18592      3.78613      2.21740         0.000608      0.001053     -0.000000
 -----------------------------------------------------------------------------------
    total drift:                                0.006882      0.011920     -0.000001
```

The table follows the longest of each kind of bond that the unstrained crystal has, which are the contacts within 1.2 times an atom's nearest distance and under 1 Å longer than the sum of the covalent radii. Together, the steps are:

| strain (%) | stress (GPa) | energy (meV/atom) | volume (Å³/atom) | space group | longest Ca–Ni (Å) | longest Ca–Sn (Å) | longest Ni–Ni (Å) | longest Ni–Sn (Å) |
| --- | --- | --- | --- | --- | --- | --- | --- | --- |
| 0.00 | 0.000 | 0.00 | 16.238 | P-62m | 3.311 | 3.332 | 2.674 | 2.804 |
| 4.00 | 1.934 | 4.00 | 16.243 | C2 | 3.398 | 3.400 | 2.674 | 2.850 |
| 8.02 | 3.814 | 15.67 | 16.285 | C2 | 3.483 | 3.475 | 2.673 | 2.910 |
| 12.07 | 5.505 | 34.69 | 16.347 | C2 | 3.574 | 3.558 | 2.731 | 2.970 |
| 16.17 | 6.956 | 60.32 | 16.437 | C2 | 3.661 | 3.653 | 2.811 | 3.051 |
| 20.34 | 8.047 | 91.45 | 16.551 | C2 | 3.734 | 3.773 | 2.900 | 3.146 |
| 24.64 | 8.620 | 126.24 | 16.690 | C2 | 3.786 | 3.933 | 2.998 | 3.267 |
| 29.19 | 8.263 | 162.22 | 16.854 | C2 | 3.858 | 4.148 | 3.168 | 3.439 |

In the relaxed steps the other five stresses stay within 0.036 GPa of the unstrained cell's. The first step's rise in stress over its strain is 48.3 GPa, where the elastic tensor, calculated separately, gives 48.9 for a very small one. The work of a step is the mean of stress times volume at its two ends, times its logarithmic strain, summed over the components. Up to step 6 that comes to 126.0 meV per atom, against a rise in energy of 126.2.

The highest stress is 8.62 GPa, at step 6, so the peak lies at a strain between 20.3 and 29.2%. If the curve bends downwards, no step rises by more than the one before it, so the peak is at most 2 × 8.620 − 8.047 = 9.19 GPa. The strength is then 8.62 to 9.19 GPa. At step 7 the bond that has stretched most in proportion, which need not be the longest, is Ni–Ni, from 2.54 Å at rest to 3.17.

### All the loads

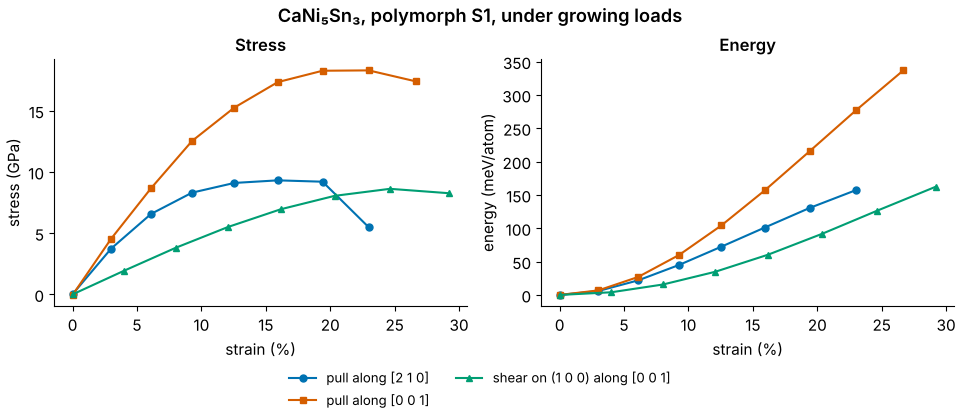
The stress (left) and the energy (right) of polymorph S1 along each load, with the other strains and the atoms relaxed at every step. A curve's peak, which lies near its highest point, is its ideal strength.

These strengths are for a perfect crystal at 0 K, with its symmetry kept, and along these loads alone. The weakest direction may be another, and vibrations and flaws would lower them all. Their ranges come from the steps' size alone, and leave out the k-mesh and the functional's error.
